# Thermoelectric transport: CoSn4S2N2O12, polymorph S33

The bands are VASP's, in r²SCAN, with a Hubbard U where the polymorph has one.

The nominal charges in CoSn4S2N2O12 are Co +2, Sn +4, S +6, N -3 and O -2.

## Thermoelectric transport in CoSn4S2N2O12 (S33)

The values are those of state S33, which stands for the polymorph. The bands, and any rates of scattering, are those of the calculation of the carriers.

### From the bands alone

The Seebeck coefficient S is the mean entropy that a carrier takes with it, over its charge. It depends on how the time between collisions changes with energy, and not on its size, so with few carriers, all of one kind, the bands nearly settle it. Rigid bands are filled to each doping. Two simple models show how much it hangs on the scattering: one time for all carriers, and a rate in proportion to the density of states, as sound waves give. σ/τ is the conductivity for each second of that one time. A mean S is tr(σS)/tr σ, in which each direction counts by its conductivity, so off-diagonal terms can put it outside the three entries shown. The second model's rate can turn the sign of S, which is that model's doing and no prediction. Where heat excites about as many carriers as the doping gives, electrons and holes cancel in S, which then hangs on the gap and on the ratio of their times.

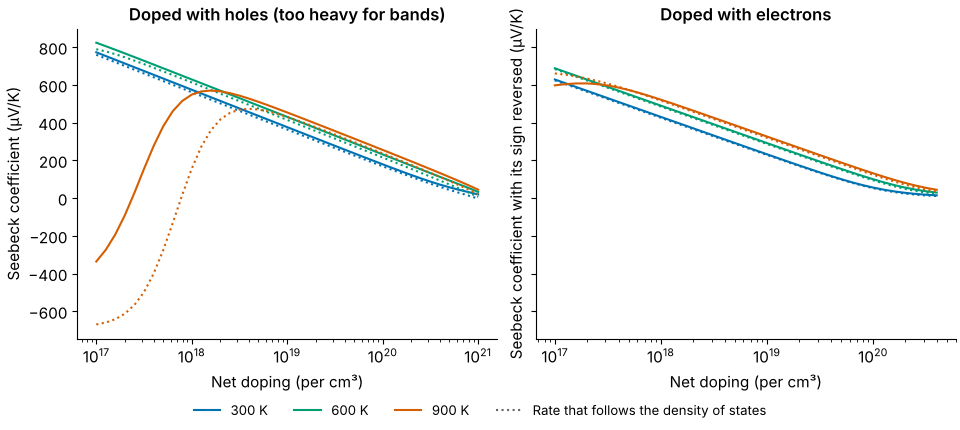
The Seebeck coefficient of CoSn4S2N2O12 (S33) from its bands alone, for grains side by side. Solid lines give every carrier the same time between collisions, and dotted ones a rate of scattering in proportion to the density of states. Where the carriers are too heavy for bands, the values are only formal.

With holes, which are too heavy for band transport, so that these are formal values, BoltzTraP2's sums give the following, with S in μV/K:

| T (K) | Net doping per cm³ | Fermi level into the band (eV) | S xx | S yy | S zz | Mean S | Mean S in the second model | σ/τ (S/(m s)) |
| --- | --- | --- | --- | --- | --- | --- | --- | --- |
| 300 | 10¹⁷ | −0.178 | +772 | +773 | +733 | +773 | +759 | 9.15×10¹⁴ |
| 300 | 3×10¹⁷ | −0.150 | +678 | +678 | +639 | +678 | +665 | 2.74×10¹⁵ |
| 300 | 10¹⁸ | −0.119 | +574 | +574 | +535 | +574 | +561 | 9.15×10¹⁵ |
| 300 | 3×10¹⁸ | −0.090 | +479 | +480 | +442 | +480 | +467 | 2.74×10¹⁶ |
| 300 | 10¹⁹ | −0.058 | +376 | +376 | +342 | +376 | +363 | 9.13×10¹⁶ |
| 300 | 3×10¹⁹ | −0.027 | +281 | +282 | +261 | +282 | +270 | 2.73×10¹⁷ |
| 300 | 10²⁰ | +0.013 | +179 | +179 | +201 | +179 | +168 | 8.96×10¹⁷ |
| 300 | 3×10²⁰ | +0.068 | +91 | +91 | +179 | +91 | +80 | 2.55×10¹⁸ |
| 300 | 10²¹ | +0.200 | +17 | +21 | +93 | +20 | −3 | 6.27×10¹⁸ |
| 600 | 10¹⁷ | −0.398 | +821 | +824 | +486 | +823 | +789 | 8.16×10¹⁴ |
| 600 | 3×10¹⁷ | −0.341 | +731 | +733 | +782 | +732 | +714 | 2.44×10¹⁵ |
| 600 | 10¹⁸ | −0.279 | +627 | +630 | +734 | +629 | +613 | 8.14×10¹⁵ |
| 600 | 3×10¹⁸ | −0.222 | +533 | +535 | +645 | +534 | +518 | 2.44×10¹⁶ |
| 600 | 10¹⁹ | −0.159 | +429 | +431 | +543 | +430 | +414 | 8.12×10¹⁶ |
| 600 | 3×10¹⁹ | −0.100 | +334 | +336 | +451 | +336 | +320 | 2.42×10¹⁷ |
| 600 | 10²⁰ | −0.031 | +230 | +232 | +354 | +232 | +215 | 7.93×10¹⁷ |
| 600 | 3×10²⁰ | +0.048 | +135 | +138 | +267 | +137 | +118 | 2.23×10¹⁸ |
| 600 | 10²¹ | +0.188 | +29 | +35 | +149 | +33 | +6 | 5.34×10¹⁸ |
| 900 | 10¹⁷ | −0.598 | −400 | −294 | −704 | −336 | −670 | 4.15×10¹⁵ |
| 900 | 3×10¹⁷ | −0.543 | +41 | +175 | −732 | +126 | −515 | 3.77×10¹⁵ |
| 900 | 10¹⁸ | −0.456 | +524 | +561 | −541 | +548 | +156 | 7.42×10¹⁵ |
| 900 | 3×10¹⁸ | −0.372 | +542 | +548 | +190 | +546 | +466 | 2.08×10¹⁶ |
| 900 | 10¹⁹ | −0.278 | +452 | +454 | +556 | +454 | +430 | 6.84×10¹⁶ |
| 900 | 3×10¹⁹ | −0.191 | +359 | +360 | +521 | +360 | +341 | 2.04×10¹⁷ |
| 900 | 10²⁰ | −0.091 | +254 | +256 | +425 | +255 | +237 | 6.64×10¹⁷ |
| 900 | 3×10²⁰ | +0.013 | +157 | +159 | +330 | +158 | +139 | 1.85×10¹⁸ |
| 900 | 10²¹ | +0.172 | +45 | +44 | +227 | +45 | +21 | 4.38×10¹⁸ |

With four different tenths of the k-points left out of the fit, the mean S at 300 K and 10¹⁹ holes per cm³ is +376.0, +376.0, +376.0 and +376.0.

With electrons, BoltzTraP2's sums give the following, with S in μV/K:

| T (K) | Net doping per cm³ | Fermi level into the band (eV) | S xx | S yy | S zz | Mean S | Mean S in the second model | σ/τ (S/(m s)) |
| --- | --- | --- | --- | --- | --- | --- | --- | --- |
| 300 | 10¹⁷ | −0.137 | −628 | −629 | −545 | −629 | −624 | 5.01×10¹⁵ |
| 300 | 3×10¹⁷ | −0.108 | −533 | −534 | −450 | −534 | −529 | 1.50×10¹⁶ |
| 300 | 10¹⁸ | −0.076 | −430 | −431 | −346 | −430 | −425 | 5.00×10¹⁶ |
| 300 | 3×10¹⁸ | −0.047 | −335 | −336 | −252 | −336 | −331 | 1.50×10¹⁷ |
| 300 | 10¹⁹ | −0.011 | −232 | −233 | −150 | −232 | −228 | 4.99×10¹⁷ |
| 300 | 3×10¹⁹ | +0.032 | −139 | −140 | −65 | −140 | −137 | 1.49×10¹⁸ |
| 300 | 10²⁰ | +0.126 | −55 | −56 | −44 | −56 | −53 | 4.81×10¹⁸ |
| 300 | 3×10²⁰ | +0.357 | −18 | −19 | −3 | −19 | −15 | 1.28×10¹⁹ |
| 600 | 10¹⁷ | −0.310 | −687 | −689 | −622 | −688 | −683 | 4.89×10¹⁵ |
| 600 | 3×10¹⁷ | −0.253 | −593 | −594 | −527 | −594 | −589 | 1.47×10¹⁶ |
| 600 | 10¹⁸ | −0.191 | −489 | −490 | −424 | −490 | −485 | 4.89×10¹⁶ |
| 600 | 3×10¹⁸ | −0.133 | −394 | −396 | −330 | −395 | −390 | 1.47×10¹⁷ |
| 600 | 10¹⁹ | −0.066 | −291 | −292 | −229 | −291 | −287 | 4.88×10¹⁷ |
| 600 | 3×10¹⁹ | +0.005 | −197 | −198 | −145 | −197 | −193 | 1.45×10¹⁸ |
| 600 | 10²⁰ | +0.120 | −99 | −100 | −89 | −100 | −94 | 4.71×10¹⁸ |
| 600 | 3×10²⁰ | +0.355 | −37 | −38 | −10 | −38 | −31 | 1.27×10¹⁹ |
| 900 | 10¹⁷ | −0.460 | −612 | −587 | −631 | −597 | −661 | 8.22×10¹⁵ |
| 900 | 3×10¹⁷ | −0.405 | −602 | −596 | −572 | −599 | −610 | 1.60×10¹⁶ |
| 900 | 10¹⁸ | −0.318 | −521 | −522 | −476 | −521 | −517 | 4.82×10¹⁶ |
| 900 | 3×10¹⁸ | −0.232 | −429 | −430 | −383 | −430 | −423 | 1.43×10¹⁷ |
| 900 | 10¹⁹ | −0.135 | −325 | −327 | −282 | −326 | −320 | 4.75×10¹⁷ |
| 900 | 3×10¹⁹ | −0.037 | −231 | −233 | −195 | −232 | −225 | 1.42×10¹⁸ |
| 900 | 10²⁰ | +0.106 | −131 | −132 | −114 | −131 | −124 | 4.60×10¹⁸ |
| 900 | 3×10²⁰ | +0.352 | −55 | −58 | −19 | −57 | −47 | 1.26×10¹⁹ |

With four different tenths of the k-points left out of the fit, the mean S at 300 K and 10¹⁹ electrons per cm³ is −231.4, −232.1, −232.1 and −232.1.

### Limits

The error bar on a Seebeck coefficient from the bands alone is its largest change when a tenth of the k-points is left out of the fit. That covers the sampling alone, and not the functional or the model. Along [0 0 1] the electrons' mass is over 3, so their motion that way would be by hopping, and band transport's values along it aren't to be believed. U − J is 2.4 eV on Co d, as fixed by matching HSE06's moment in this compound. The moments were started opposed, as in the lowest of the calculated orders that fit this cell, though those were compared in another arrangement of the atoms, and the cell ended with 0.0 μB. That state is kept at every temperature. Any open shell's filling is the one in which the run settled, and wasn't compared with others. No power factor is given. Moments that heat has disordered would scatter the carriers and change their bands, which this calculation leaves out. The holes are so heavy that they may hop, and the Seebeck coefficient of a band then doesn't apply. The bands are taken as rigid, and as they are at 0 K. Whether the crystal can be doped so far, or survives these temperatures, isn't decided here.
